# Growing a film: the amorphous limit and substrates: Na4MnSiPt2Pb4CSeF36, polymorph F3

The nominal charges in Na4MnSiPt2Pb4CSeF36 are Na +1, Mn +4, Si +4, Pt +4, Pb +2, C +4, Se +4 and F -1.

Five copies of S1, of 100 atoms each, were melted in the learned potential at 2500 K, which is superheated and no melting point, and held there for 8 ps. Each liquid was relaxed as it stood, and also cooled from 1875 to 500 K at 43 K/ps and then relaxed.

To melt it, the crystal was expanded and heated in steps. The slowest element's mean square displacement in each step, as the median of the five, and then in each held liquid over its second half:
```
1200 K  0.64 Å²
1600 K  1.40 Å²
2000 K  1.83 Å²
2500 K  5.54 Å²
in the liquids: 3.7 3.8 2.9 2.1 5.8 Å²
```

Energies in meV/atom at 0 K. Strongest Bragg peak (S1 has 0.32; above 0.5 not counted as a glass, a test that a recrystallised sample would pass here). Share of the nominal anions bonded to another one.
```
melt  quench   E - E(S1)  V/V(S1)  Bragg peak  paired anions
   1  at once      +44.1     1.07        0.15           0.00
   2  at once      +69.8     1.20        0.12           0.00
   3  at once      +58.8     1.13        0.12           0.00
   4  at once      +52.7     1.11        0.17           0.00  one element hardly moved, left out
   5  at once      +63.9     1.10        0.13           0.00
   1  cooled       +26.7     1.13        0.18           0.00
   2  cooled       +47.2     1.23        0.14           0.00
   3  cooled       +42.1     1.21        0.16           0.00
   4  cooled       +35.8     1.14        0.19           0.00  one element hardly moved, left out
   5  cooled       +27.3     1.12        0.10           0.00
at once: 4 glasses, lowest +44.1, mean +59.1, standard deviation 11.0
cooled: 4 glasses, lowest +26.7, mean +35.8, standard deviation 10.4
```

The samples are small and were cooled in picoseconds, so a real amorphous film would lie lower, and the limit is an upper bound. The standard deviation is between melts, and leaves out the error of the potential. Only lattices were compared, with nothing calculated of the interface or of reactions at it. Matches in large cells often arise by chance.

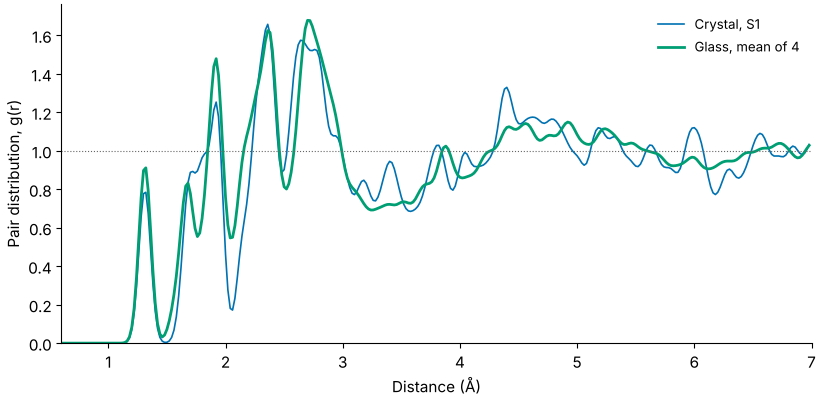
The pair distribution of all atoms in S1 and in the cooled glasses, broadened by 0.05 Å.

Each close polymorph's matches follow. Planes are indexed in the conventional cell on the first line, and a positive strain stretches the film.

```
F3: P1, a b c 7.589 9.912 10.294, angles 83.6 73.6 69.4, from DFT, at this ordering's positions with shared sites taken as one
substrate  face        film plane  cells, film:substrate  area (Å²)  film's strains (%)
Au         (1 1 1)     (0 1 1)                      1:14      102.1  +2.47 -2.49
CaF2       (1 1 1)     (1 0 0)                       1:8      101.5  +2.58 -2.42
Si         (1 1 1)     (0 1 1)                       1:8      102.3  +2.59 -2.37
GaP        (1 1 1)     (0 1 1)                       1:8      102.5  +2.68 -2.29
substrates that match: 4 of 29
```

```
F2: P1, a b c 8.242 9.085 9.221, angles 88.4 88.9 83.4, from DFT, at this ordering's positions with shared sites taken as one
substrate  face        film plane  cells, film:substrate  area (Å²)  film's strains (%)
TiO2       (0 0 1)     (1 0 0)                       1:4       84.0  +1.73 -1.40
Cu         (1 1 1)     (1 0 0)                      1:15       82.4  +0.09 -1.75
MgF2       (0 0 1)     (1 0 0)                       1:4       84.5  +2.01 -1.13
CdTe       (0 0 1)     (1 0 0)                       1:4       85.1  +2.40 -0.75
KBr        (0 0 1)     (1 0 0)                       1:4       85.5  +2.61 -0.55
substrates that match: 5 of 29
```

```
S82: P1, a b c 9.095 9.576 9.872, angles 64.4 62.7 72.4, from DFT
substrates that match: 0 of 29
```

```
S87: P1, a b c 9.251 9.608 9.756, angles 99.3 118.1 106.8, from DFT
substrates that match: 0 of 29
```

```
S80: P1, a b c 9.269 9.585 9.756, angles 99.5 117.4 107.0, from DFT
substrates that match: 0 of 29
```

```
S74: P1, a b c 9.130 9.328 9.779, angles 107.5 111.4 98.8, from DFT
substrate  face        film plane  cells, film:substrate  area (Å²)  film's strains (%)
Cu         (1 1 1)     (0 1 -1)                     1:17       93.3  +2.06 -1.21
substrates that match: 1 of 29
```

```
S72: P1, a b c 7.790 10.277 10.315, angles 81.4 69.4 68.9, from DFT
substrate  face        film plane  cells, film:substrate  area (Å²)  film's strains (%)
MgO        (1 1 1)     (0 1 0)                      1:10       75.9  +2.01 -1.07
GaP        (1 1 1)     (0 1 1)                       1:8      102.5  -0.66 -1.36
Si         (1 1 1)     (0 1 1)                       1:8      102.3  -0.75 -1.44
Au         (1 1 1)     (0 1 1)                      1:14      102.1  -0.87 -1.56
CaF2       (1 1 1)     (0 1 1)                       1:8      101.5  -1.14 -1.84
substrates that match: 5 of 29
```

```
S167: P1, a b c 9.442 9.681 9.765, angles 114.2 99.5 112.1, from DFT
substrate  face        film plane  cells, film:substrate  area (Å²)  film's strains (%)
Pt         (1 1 1)     (1 0 -1)                     1:14       93.6  +0.63 -2.44
substrates that match: 1 of 29
```

```
S230: P1, a b c 8.848 9.896 10.115, angles 62.4 64.8 76.3, from DFT
substrate  face        film plane  cells, film:substrate  area (Å²)  film's strains (%)
CaF2       (1 1 1)     (1 0 0)                       1:7       88.8  +2.78 -2.59
LiF        (0 0 1)     (0 0 1)                      1:11       87.0  +2.89 -0.62
MgO        (1 1 0)     (1 1 1)                       1:8       99.2  +2.16 -1.61
InP        (1 1 0)     (1 1 1)                       1:4       98.0  +1.57 -2.18
substrates that match: 4 of 29
```

```
S446: P1, a b c 8.789 9.073 9.193, angles 88.3 73.4 84.1, from DFT
substrate  face        film plane  cells, film:substrate  area (Å²)  film's strains (%)
Cu         (1 1 1)     (1 0 0)                      1:15       82.4  +0.19 -1.41
TiO2       (0 0 1)     (1 0 0)                       1:4       84.0  +2.01 -1.22
MgF2       (0 0 1)     (1 0 0)                       1:4       84.5  +2.29 -0.96
CdTe       (0 0 1)     (1 0 0)                       1:4       85.1  +2.68 -0.58
MgO        (0 0 1)     (0 1 0)                       1:9       78.9  +2.70 -0.82
KBr        (0 0 1)     (1 0 0)                       1:4       85.5  +2.89 -0.37
substrates that match: 12 of 29, the first 6 shown
```

```
S216: P1, a b c 7.693 10.062 10.897, angles 90.7 108.5 111.2, from DFT
substrate  face        film plane  cells, film:substrate  area (Å²)  film's strains (%)
Au         (1 1 1)     (0 0 1)                      1:10       72.9  +2.52 -1.45
Pt         (1 1 1)     (1 0 -1)                     1:16      106.9  +0.13 -1.49
MgO        (1 1 1)     (1 -1 0)                     1:14      106.3  +0.73 -2.08
Cu         (1 1 1)     (0 1 -1)                     1:18       98.8  +2.53 -2.94
BaF2       (1 1 1)     (0 1 -1)                      1:6       98.8  +2.50 -2.96
substrates that match: 5 of 29
```

```
S202: P1, a b c 7.688 10.415 10.580, angles 80.0 69.3 69.3, from DFT
substrate  face        film plane  cells, film:substrate  area (Å²)  film's strains (%)
GaP        (1 1 1)     (0 1 1)                       1:8      102.5  +0.09 -1.32
Si         (1 1 1)     (0 1 1)                       1:8      102.3  +0.01 -1.41
Au         (1 1 1)     (0 1 1)                      1:14      102.1  -0.11 -1.53
CaF2       (1 1 1)     (0 1 1)                       1:8      101.5  -0.39 -1.80
MgO        (1 1 1)     (0 1 1)                      1:14      106.3  +1.92 +0.48
GaAs       (1 1 1)     (1 1 1)                       1:8      110.6  +2.60 -2.25
substrates that match: 7 of 29, the first 6 shown
```

```
F1: P1, a b c 7.651 9.818 10.553, angles 110.4 104.0 106.1, from DFT, at this ordering's positions with shared sites taken as one
substrate  face        film plane  cells, film:substrate  area (Å²)  film's strains (%)
SiC        (0 0 0 1)   (1 -1 0)                     1:12       98.2  +0.91 -0.29
Ge         (1 1 1)     (1 -1 0)                      1:7       96.9  +0.24 -0.95
GaAs       (1 1 1)     (1 -1 0)                      1:7       96.7  +0.15 -1.04
MgO        (1 1 1)     (1 -1 0)                     1:13       98.7  +1.15 -0.06
LaAlO3     (0 0 0 1)   (1 -1 0)                      1:4       99.2  +1.42 +0.21
AlN        (0 0 0 1)   (1 -1 0)                     1:12      100.0  +1.81 +0.60
substrates that match: 7 of 29, the first 6 shown
```

Those substrates' conventional cells, in Å, as relaxed in r²SCAN+rVV10:
```
Au       Fm-3m     4.103 4.103 4.103
CaF2     Fm-3m     5.413 5.413 5.413
Si       Fd-3m     5.434 5.434 5.434
GaP      F-43m     5.439 5.439 5.439
TiO2     P4_2/mnm  4.583 4.583 2.951
Cu       Fm-3m     3.561 3.561 3.561
MgF2     P4_2/mnm  4.595 4.595 3.030
CdTe     F-43m     6.523 6.523 6.523
KBr      Fm-3m     6.537 6.537 6.537
MgO      Fm-3m     4.187 4.187 4.187
Pt       Fm-3m     3.929 3.929 3.929
LiF      Fm-3m     3.977 3.977 3.977
InP      F-43m     5.887 5.887 5.887
BaF2     Fm-3m     6.166 6.166 6.166
GaAs     F-43m     5.649 5.649 5.649
SiC      P6_3mc    3.074 3.074 10.063
Ge       Fd-3m     5.654 5.654 5.654
LaAlO3   R-3c      5.351 5.351 13.075
AlN      P6_3mc    3.101 3.101 4.969
```
